# Thermoelectric transport: Zr2Si3Se9O, polymorph S2

The bands are VASP's, in r²SCAN, with a Hubbard U where the polymorph has one.

The nominal charges in Zr2Si3Se9O are Zr +4, Si +4, Se -2 and O -2.

## Thermoelectric transport in Zr2Si3Se9O (S2)

The values are those of state S2, which stands for the polymorph. The bands, and any rates of scattering, are those of the calculation of the carriers.

### From the bands alone

The Seebeck coefficient S is the mean entropy that a carrier takes with it, over its charge. It depends on how the time between collisions changes with energy, and not on its size, so with few carriers, all of one kind, the bands nearly settle it. Rigid bands are filled to each doping. Two simple models show how much it hangs on the scattering: one time for all carriers, and a rate in proportion to the density of states, as sound waves give. σ/τ is the conductivity for each second of that one time. A mean S is tr(σS)/tr σ, in which each direction counts by its conductivity, so off-diagonal terms can put it outside the three entries shown. The second model's rate can turn the sign of S, which is that model's doing and no prediction. Where heat excites about as many carriers as the doping gives, electrons and holes cancel in S, which then hangs on the gap and on the ratio of their times.

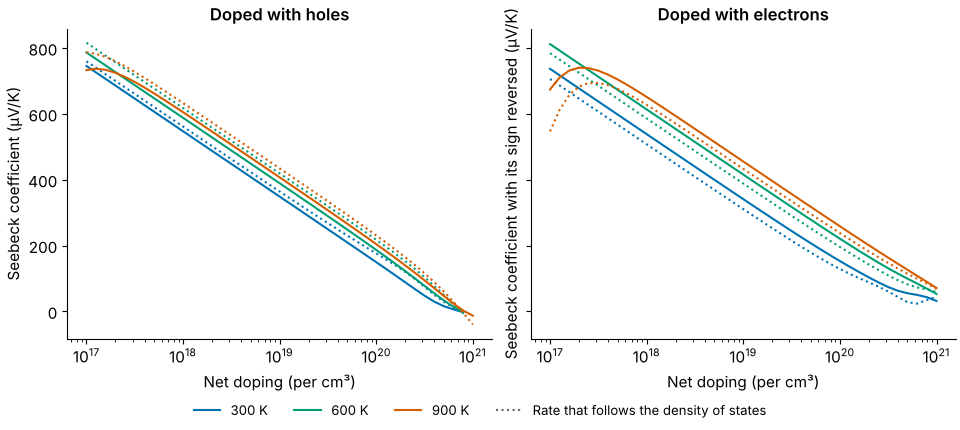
The Seebeck coefficient of Zr2Si3Se9O (S2) from its bands alone, for grains side by side. Solid lines give every carrier the same time between collisions, and dotted ones a rate of scattering in proportion to the density of states.

With holes, BoltzTraP2's sums give the following, with S in μV/K:

| T (K) | Net doping per cm³ | Fermi level into the band (eV) | S xx | S yy | S zz | Mean S | Mean S in the second model | σ/τ (S/(m s)) |
| --- | --- | --- | --- | --- | --- | --- | --- | --- |
| 300 | 10¹⁷ | −0.173 | +746 | +679 | +681 | +746 | +760 | 6.09×10¹⁵ |
| 300 | 3×10¹⁷ | −0.145 | +651 | +585 | +586 | +651 | +665 | 1.83×10¹⁶ |
| 300 | 10¹⁸ | −0.114 | +547 | +481 | +482 | +547 | +562 | 6.09×10¹⁶ |
| 300 | 3×10¹⁸ | −0.085 | +453 | +386 | +387 | +453 | +467 | 1.83×10¹⁷ |
| 300 | 10¹⁹ | −0.053 | +349 | +282 | +282 | +349 | +364 | 6.07×10¹⁷ |
| 300 | 3×10¹⁹ | −0.021 | +254 | +187 | +183 | +254 | +272 | 1.81×10¹⁸ |
| 300 | 10²⁰ | +0.022 | +150 | +77 | +65 | +149 | +176 | 5.93×10¹⁸ |
| 300 | 3×10²⁰ | +0.098 | +52 | −47 | −65 | +52 | +80 | 1.67×10¹⁹ |
| 600 | 10¹⁷ | −0.381 | +787 | +712 | +706 | +787 | +816 | 5.74×10¹⁵ |
| 600 | 3×10¹⁷ | −0.324 | +692 | +617 | +611 | +692 | +722 | 1.72×10¹⁶ |
| 600 | 10¹⁸ | −0.261 | +588 | +513 | +507 | +588 | +618 | 5.73×10¹⁶ |
| 600 | 3×10¹⁸ | −0.204 | +493 | +418 | +412 | +493 | +523 | 1.72×10¹⁷ |
| 600 | 10¹⁹ | −0.141 | +389 | +314 | +307 | +389 | +419 | 5.72×10¹⁷ |
| 600 | 3×10¹⁹ | −0.080 | +294 | +216 | +209 | +294 | +324 | 1.71×10¹⁸ |
| 600 | 10²⁰ | −0.005 | +187 | +103 | +94 | +187 | +217 | 5.61×10¹⁸ |
| 600 | 3×10²⁰ | +0.101 | +83 | −20 | −30 | +83 | +110 | 1.59×10¹⁹ |
| 900 | 10¹⁷ | −0.592 | +734 | +82 | +108 | +733 | +787 | 5.99×10¹⁵ |
| 900 | 3×10¹⁷ | −0.511 | +701 | +525 | +538 | +701 | +732 | 1.65×10¹⁶ |
| 900 | 10¹⁸ | −0.418 | +605 | +531 | +537 | +605 | +633 | 5.44×10¹⁶ |
| 900 | 3×10¹⁸ | −0.333 | +511 | +447 | +452 | +511 | +539 | 1.63×10¹⁷ |
| 900 | 10¹⁹ | −0.238 | +407 | +344 | +350 | +407 | +435 | 5.42×10¹⁷ |
| 900 | 3×10¹⁹ | −0.149 | +312 | +249 | +255 | +312 | +339 | 1.62×10¹⁸ |
| 900 | 10²⁰ | −0.041 | +204 | +143 | +155 | +204 | +231 | 5.31×10¹⁸ |
| 900 | 3×10²⁰ | +0.097 | +100 | +76 | +131 | +100 | +122 | 1.49×10¹⁹ |
| 900 | 10²¹ | +0.484 | −15 | +348 | +287 | −13 | −40 | 2.56×10¹⁹ |

With four different tenths of the k-points left out of the fit, the mean S at 300 K and 10¹⁹ holes per cm³ is +348.8, +348.8, +348.8 and +348.8.

With electrons, BoltzTraP2's sums give the following, with S in μV/K:

| T (K) | Net doping per cm³ | Fermi level into the band (eV) | S xx | S yy | S zz | Mean S | Mean S in the second model | σ/τ (S/(m s)) |
| --- | --- | --- | --- | --- | --- | --- | --- | --- |
| 300 | 10¹⁷ | −0.164 | −737 | −652 | −795 | −737 | −706 | 3.76×10¹⁵ |
| 300 | 3×10¹⁷ | −0.135 | −643 | −557 | −701 | −642 | −611 | 1.13×10¹⁶ |
| 300 | 10¹⁸ | −0.104 | −539 | −454 | −597 | −539 | −508 | 3.75×10¹⁶ |
| 300 | 3×10¹⁸ | −0.075 | −445 | −359 | −502 | −444 | −413 | 1.13×10¹⁷ |
| 300 | 10¹⁹ | −0.043 | −342 | −255 | −399 | −341 | −311 | 3.74×10¹⁷ |
| 300 | 3×10¹⁹ | −0.011 | −249 | −162 | −305 | −249 | −219 | 1.11×10¹⁸ |
| 300 | 10²⁰ | +0.034 | −153 | −73 | −191 | −153 | −129 | 3.62×10¹⁸ |
| 300 | 3×10²⁰ | +0.101 | −78 | −23 | −56 | −77 | −64 | 1.02×10¹⁹ |
| 300 | 10²¹ | +0.253 | −32 | +12 | +30 | −32 | −44 | 3.03×10¹⁹ |
| 600 | 10¹⁷ | −0.375 | −813 | −725 | −809 | −812 | −785 | 3.48×10¹⁵ |
| 600 | 3×10¹⁷ | −0.318 | −718 | −631 | −715 | −717 | −690 | 1.04×10¹⁶ |
| 600 | 10¹⁸ | −0.255 | −614 | −527 | −611 | −614 | −586 | 3.47×10¹⁶ |
| 600 | 3×10¹⁸ | −0.198 | −520 | −432 | −516 | −519 | −492 | 1.04×10¹⁷ |
| 600 | 10¹⁹ | −0.135 | −416 | −329 | −412 | −416 | −388 | 3.47×10¹⁷ |
| 600 | 3×10¹⁹ | −0.075 | −322 | −235 | −315 | −322 | −295 | 1.04×10¹⁸ |
| 600 | 10²⁰ | −0.002 | −222 | −136 | −204 | −221 | −196 | 3.40×10¹⁸ |
| 600 | 3×10²⁰ | +0.085 | −136 | −54 | −94 | −135 | −113 | 9.78×10¹⁸ |
| 600 | 10²¹ | +0.254 | −53 | +7 | +26 | −53 | −59 | 2.89×10¹⁹ |
| 900 | 10¹⁷ | −0.598 | −673 | −751 | −802 | −674 | −547 | 3.81×10¹⁵ |
| 900 | 3×10¹⁷ | −0.517 | −734 | −671 | −722 | −734 | −695 | 9.95×10¹⁵ |
| 900 | 10¹⁸ | −0.424 | −652 | −569 | −620 | −652 | −627 | 3.26×10¹⁶ |
| 900 | 3×10¹⁸ | −0.339 | −560 | −474 | −526 | −559 | −536 | 9.75×10¹⁶ |
| 900 | 10¹⁹ | −0.245 | −456 | −371 | −422 | −455 | −433 | 3.25×10¹⁷ |
| 900 | 3×10¹⁹ | −0.157 | −362 | −276 | −326 | −361 | −339 | 9.70×10¹⁷ |
| 900 | 10²⁰ | −0.054 | −259 | −175 | −218 | −259 | −238 | 3.19×10¹⁸ |
| 900 | 3×10²⁰ | +0.058 | −168 | −86 | −113 | −167 | −151 | 9.25×10¹⁸ |
| 900 | 10²¹ | +0.247 | −72 | −16 | +12 | −71 | −68 | 2.70×10¹⁹ |

With four different tenths of the k-points left out of the fit, the mean S at 300 K and 10¹⁹ electrons per cm³ is −341.1, −341.1, −341.1 and −341.1.

### Limits

The error bar on a Seebeck coefficient from the bands alone is its largest change when a tenth of the k-points is left out of the fit. That covers the sampling alone, and not the functional or the model. Along [0 −1 2] and (0.00, 0.97, 0.24) the holes' mass is over 3, so their motion that way would be by hopping, and band transport's values along it aren't to be believed. Along (0.00, 0.96, −0.28) and [0 1 2] the electrons' mass is over 3, so their motion that way would be by hopping, and band transport's values along it aren't to be believed. Spin–orbit coupling is left out of S2, though heavy elements make up much of a band edge in the run that relaxed the cell, so that side's mass is uncertain. No power factor is given. It would need the static permittivity and the elastic constants of this cell from DFT. The bands are taken as rigid, and as they are at 0 K. Whether the crystal can be doped so far, or survives these temperatures, isn't decided here.
